# Piezoelectricity, polarisation and second harmonics: Ca2Hf3Se8S24, polymorph S2

The nominal charges in Ca2Hf3Se8S24 are Ca +2, Hf +4, Se +4 and S -2.

## Strained cells

The point group 1 has no inversion centre, so a strain can polarise the crystal. The relaxed cell was strained in each of the six ways, in both senses, with the atoms held at their fractional places. Each cell gave its polarisation as a Berry phase, its stress and its forces, in r²SCAN+rVV10 in our DFT code, on a mesh of 4×4×3 k-points. Shears are engineering strains, and a positive stress is a tension. The phases are along the cell's three vectors, in cycles, and only their changes mean anything. For each cell our DFT code printed the axis, the mesh, and the electronic, ionic and total phases, and returned the stress in GPa, as xx, yy, zz, yz, xz and xy, and the forces in eV/Å:

```
strain xx +1%
b1 4×4×3 -0.19658652 177.24937824 177.05279172
b2 4×4×3 -0.67693077 173.45509984 172.77816907
b3 4×4×3 -0.98863331 177.06383773 176.07520441
stress 1.0900 0.3988 0.3753 -0.0186 -0.1103 0.0675
S1 0.18067 0.11667 -0.01967
S2 -0.24227 -0.09656 -0.03717
S3 0.09946 -0.04599 -0.00290
S4 0.26944 -0.06526 -0.00323
S5 -0.12291 0.05568 -0.02266
S6 0.05839 0.00670 0.06347
S7 0.05356 0.01415 0.03278
S8 0.06558 -0.10666 -0.01516
S9 -0.29477 0.00486 0.01409
S10 0.19871 0.02722 -0.09184
S11 -0.11603 0.00106 0.03415
S12 -0.24786 0.02370 0.07680
S13 0.01633 -0.00379 0.04800
S14 0.09280 -0.00562 -0.06115
S15 0.08427 0.05631 0.02763
S16 -0.06421 -0.08508 -0.02406
S17 -0.08152 -0.03764 0.09730
S18 -0.04964 0.02789 -0.02792
S19 0.14460 0.01181 -0.05281
S20 -0.19355 0.05742 -0.00747
S21 -0.10898 -0.01489 0.04272
S22 -0.08133 -0.14191 0.05197
S23 0.01224 0.02393 0.03306
S24 -0.12184 -0.06283 0.06325
Ca1 -0.01965 -0.01151 0.00344
Ca2 0.00145 0.01831 -0.00811
Se1 0.06692 -0.02723 -0.04037
Se2 -0.06457 0.04305 -0.02493
Se3 0.08958 0.04786 -0.05636
Se4 -0.09040 0.00085 -0.05376
Se5 0.10299 0.05406 0.05409
Se6 -0.07477 -0.08301 0.05561
Se7 0.26200 0.05861 -0.03005
Se8 0.06226 0.08886 -0.02315
Hf1 0.10139 0.00160 -0.03261
Hf2 -0.01973 0.05748 -0.03748
Hf3 0.03140 -0.01012 -0.02550

strain xx -1%
b1 4×4×3 -0.19875584 177.24937824 177.05062240
b2 4×4×3 -0.67505682 173.45509984 172.78004303
b3 4×4×3 -0.98903380 177.06383773 176.07480393
stress -1.1670 -0.4261 -0.3955 0.0220 0.1220 -0.0775
S1 -0.18599 -0.12292 0.02213
S2 0.25830 0.10687 0.03725
S3 -0.10656 0.04880 0.00158
S4 -0.29324 0.06914 0.00425
S5 0.12508 -0.05864 0.02154
S6 -0.05930 -0.00641 -0.06345
S7 -0.05877 -0.01064 -0.03072
S8 -0.06572 0.10924 0.01476
S9 0.32035 -0.00835 -0.01639
S10 -0.21358 -0.02731 0.10375
S11 0.12888 -0.00665 -0.03684
S12 0.26200 -0.02419 -0.08862
S13 -0.02231 0.00400 -0.05120
S14 -0.09414 0.00197 0.06378
S15 -0.08923 -0.06205 -0.02679
S16 0.06460 0.09094 0.02290
S17 0.08532 0.04165 -0.10077
S18 0.04898 -0.02706 0.02839
S19 -0.15084 -0.01314 0.06189
S20 0.20566 -0.05537 0.00494
S21 0.11452 0.01418 -0.04930
S22 0.08332 0.14935 -0.05268
S23 -0.01174 -0.02437 -0.03428
S24 0.13011 0.06245 -0.07011
Ca1 0.02255 0.01256 -0.00547
Ca2 -0.00545 -0.01929 0.00764
Se1 -0.06860 0.02801 0.04207
Se2 0.06610 -0.04470 0.02641
Se3 -0.09363 -0.04835 0.06157
Se4 0.09242 -0.00132 0.05409
Se5 -0.11343 -0.06056 -0.05600
Se6 0.08387 0.09175 -0.05734
Se7 -0.27791 -0.06922 0.02993
Se8 -0.06301 -0.09518 0.02436
Hf1 -0.11030 0.00438 0.03364
Hf2 0.02334 -0.06265 0.04295
Hf3 -0.03163 0.01307 0.03012

strain yy +1%
b1 4×4×3 -0.19780092 177.24937824 177.05157732
b2 4×4×3 -0.68133664 173.45509984 172.77376321
b3 4×4×3 -0.98925863 177.06383773 176.07457910
stress 0.4002 1.2463 0.3267 0.0729 -0.0293 -0.0434
S1 0.07808 0.09698 0.00784
S2 -0.06587 -0.06174 -0.00389
S3 0.01107 -0.29085 -0.05533
S4 0.02340 -0.16825 -0.00703
S5 -0.06578 0.10694 -0.00255
S6 0.01887 0.09968 0.04134
S7 0.00743 0.12058 0.08620
S8 0.05940 -0.23074 -0.00766
S9 -0.02994 -0.08841 0.00906
S10 0.01667 0.13808 -0.02842
S11 0.00635 -0.17238 -0.01565
S12 -0.04774 0.05232 -0.01778
S13 0.01251 0.15962 0.07745
S14 0.08537 -0.16667 -0.08214
S15 0.06265 0.06032 0.01138
S16 -0.04728 -0.07083 -0.01742
S17 -0.01746 0.00342 0.08281
S18 -0.05640 0.25376 0.00988
S19 0.02794 0.01421 0.03008
S20 -0.10806 0.11427 -0.02206
S21 -0.01676 -0.09363 -0.05031
S22 -0.03415 -0.17966 0.01104
S23 -0.01831 0.12852 0.05023
S24 0.01505 -0.20742 -0.04457
Ca1 -0.00137 0.00142 0.00023
Ca2 -0.01560 -0.00872 -0.00245
Se1 0.07610 -0.13824 -0.02868
Se2 -0.04292 0.12485 0.04252
Se3 -0.00859 0.22954 -0.01726
Se4 -0.09952 0.04155 -0.08403
Se5 0.03109 0.02860 0.04414
Se6 -0.01629 -0.05291 0.05100
Se7 0.08158 -0.05783 -0.01717
Se8 0.03827 0.15698 0.00727
Hf1 0.00026 0.10469 0.03110
Hf2 0.00008 -0.04060 -0.04280
Hf3 0.03985 -0.00744 -0.04640

strain yy -1%
b1 4×4×3 -0.19748078 177.24937824 177.05189747
b2 4×4×3 -0.67048602 173.45509984 172.78461382
b3 4×4×3 -0.98846433 177.06383773 176.07537340
stress -0.4248 -1.3478 -0.3424 -0.0829 0.0314 0.0492
S1 -0.07870 -0.09862 -0.00830
S2 0.06633 0.06517 0.00542
S3 -0.00745 0.31535 0.06297
S4 -0.02505 0.18618 0.00798
S5 0.06842 -0.11064 -0.00006
S6 -0.02029 -0.11070 -0.03775
S7 -0.00603 -0.13211 -0.09496
S8 -0.05925 0.24430 0.00446
S9 0.03036 0.09444 -0.00914
S10 -0.01198 -0.15373 0.03041
S11 -0.01121 0.19327 0.01841
S12 0.04578 -0.05508 0.01598
S13 -0.01537 -0.17774 -0.08483
S14 -0.09156 0.18363 0.08946
S15 -0.06794 -0.06137 -0.00932
S16 0.05036 0.06813 0.01679
S17 0.01692 -0.00433 -0.08456
S18 0.06191 -0.27781 -0.01608
S19 -0.02656 -0.01175 -0.02870
S20 0.11224 -0.11693 0.02276
S21 0.01473 0.09618 0.05429
S22 0.03230 0.18442 -0.00889
S23 0.02298 -0.14512 -0.05487
S24 -0.01997 0.22136 0.05253
Ca1 0.00144 -0.00269 -0.00321
Ca2 0.01628 0.01278 0.00105
Se1 -0.08370 0.14865 0.02913
Se2 0.04307 -0.12876 -0.04730
Se3 0.01522 -0.25285 0.01575
Se4 0.10813 -0.04843 0.08727
Se5 -0.03409 -0.02946 -0.04579
Se6 0.01859 0.05240 -0.05295
Se7 -0.08408 0.07030 0.01604
Se8 -0.03647 -0.16054 -0.00838
Hf1 0.00517 -0.11501 -0.03443
Hf2 -0.00734 0.04795 0.04890
Hf3 -0.04321 0.00919 0.04989

strain zz +1%
b1 4×4×3 -0.19705542 177.24937824 177.05232282
b2 4×4×3 -0.66942853 173.45509984 172.78567131
b3 4×4×3 -0.98891842 177.06383773 176.07491931
stress 0.3749 0.3252 1.1942 -0.0143 -0.0198 -0.0097
S1 0.08654 0.02936 0.11192
S2 -0.06441 0.01630 -0.17959
S3 0.02352 -0.03934 -0.06169
S4 0.01126 -0.02186 0.04652
S5 -0.07693 0.06583 -0.07822
S6 0.03674 0.00679 0.20303
S7 0.02026 -0.00138 0.06709
S8 0.00993 -0.04540 -0.09888
S9 -0.02157 -0.00634 0.06780
S10 0.08954 0.03014 -0.09812
S11 -0.01130 -0.00499 0.06166
S12 -0.12253 0.06014 -0.09813
S13 -0.03236 0.03620 0.09252
S14 0.06865 -0.06162 -0.09028
S15 0.00672 0.02333 0.12259
S16 -0.02175 -0.00670 -0.10352
S17 -0.00624 0.03417 0.13418
S18 -0.03501 0.04281 -0.10713
S19 0.09561 0.02331 0.06114
S20 -0.04678 0.00071 -0.14898
S21 -0.08542 -0.12076 -0.09041
S22 0.00037 -0.02714 0.07654
S23 0.04307 -0.04507 0.14417
S24 -0.06871 -0.04395 0.05669
Ca1 -0.01330 0.01501 -0.05568
Ca2 -0.02383 -0.02879 -0.05497
Se1 0.07272 -0.00690 -0.17932
Se2 -0.05166 0.14658 0.05129
Se3 0.06733 0.01144 -0.05285
Se4 -0.06459 -0.01089 -0.14253
Se5 -0.00839 -0.02739 0.20957
Se6 0.01669 -0.05274 0.10395
Se7 0.02330 0.00600 -0.06746
Se8 0.02621 0.04357 0.00306
Hf1 -0.02093 -0.01285 -0.07157
Hf2 0.06929 -0.01830 0.10941
Hf3 0.00796 -0.00930 0.05618

strain zz -1%
b1 4×4×3 -0.19839850 177.24937824 177.05097974
b2 4×4×3 -0.68253926 173.45509984 172.77256058
b3 4×4×3 -0.98872441 177.06383773 176.07511331
stress -0.3959 -0.3440 -1.2993 0.0168 0.0149 0.0098
S1 -0.08820 -0.02952 -0.11942
S2 0.06971 -0.01807 0.19624
S3 -0.02385 0.03817 0.06624
S4 -0.01146 0.02104 -0.05018
S5 0.08037 -0.06922 0.08218
S6 -0.03705 -0.00770 -0.21959
S7 -0.02266 0.00427 -0.06608
S8 -0.01188 0.04767 0.10684
S9 0.02108 0.00315 -0.07495
S10 -0.09016 -0.03216 0.10148
S11 0.01100 0.00592 -0.06685
S12 0.12630 -0.06618 0.10976
S13 0.03407 -0.03555 -0.09363
S14 -0.06919 0.05981 0.09037
S15 -0.00690 -0.02441 -0.13887
S16 0.02469 0.00704 0.11730
S17 -0.00055 -0.04000 -0.13792
S18 0.03839 -0.03935 0.12633
S19 -0.10238 -0.02665 -0.07779
S20 0.04899 -0.00220 0.16379
S21 0.08781 0.12895 0.09713
S22 -0.00247 0.02757 -0.08659
S23 -0.04873 0.05239 -0.15547
S24 0.07106 0.04310 -0.05953
Ca1 0.01661 -0.01462 0.05889
Ca2 0.02522 0.03266 0.05960
Se1 -0.08030 0.00166 0.20074
Se2 0.05456 -0.15857 -0.05544
Se3 -0.06925 -0.01025 0.05177
Se4 0.06935 0.01660 0.14980
Se5 0.01396 0.03254 -0.23105
Se6 -0.01877 0.05675 -0.10833
Se7 -0.02326 -0.00865 0.07323
Se8 -0.02442 -0.04423 -0.00548
Hf1 0.02301 0.01358 0.07627
Hf2 -0.07407 0.02233 -0.11609
Hf3 -0.01064 0.01214 -0.06470

strain yz +2%
b1 4×4×3 -0.20210802 177.24937824 177.04727022
b2 4×4×3 -0.67408768 173.45509984 172.78101217
b3 4×4×3 -0.98880630 177.06383773 176.07503143
stress -0.0459 0.1410 -0.0545 0.7007 -0.0439 -0.0653
S1 -0.06415 0.01379 0.09255
S2 -0.03157 -0.02197 -0.00154
S3 -0.00172 -0.13983 -0.10172
S4 0.01948 -0.00658 -0.03114
S5 0.02772 -0.04091 0.17810
S6 -0.06505 0.12616 -0.01643
S7 -0.09343 0.19170 0.02770
S8 0.01291 -0.03765 -0.12743
S9 0.00161 0.02610 -0.01122
S10 -0.02097 -0.05761 0.08342
S11 0.00764 -0.02668 -0.04061
S12 0.02381 -0.06435 0.14450
S13 0.06209 0.19060 0.07552
S14 -0.00332 -0.17964 -0.07088
S15 0.01093 0.03236 0.03501
S16 0.01814 -0.06892 -0.02541
S17 0.06929 0.15551 0.09576
S18 -0.03348 0.04864 0.04649
S19 0.00081 0.02204 0.06167
S20 0.03311 -0.04001 0.06436
S21 -0.02812 -0.09678 -0.13728
S22 0.11043 0.02249 -0.09271
S23 -0.02706 0.12912 -0.11157
S24 0.05181 -0.07625 -0.09713
Ca1 -0.00409 -0.00184 0.01951
Ca2 -0.00900 0.00132 -0.06742
Se1 -0.04941 -0.06070 0.04895
Se2 0.00614 0.08972 0.19723
Se3 0.00185 -0.01099 0.02653
Se4 -0.02255 -0.14635 -0.05636
Se5 0.02748 0.07705 -0.09414
Se6 -0.01890 0.06380 -0.07708
Se7 0.02303 -0.06212 0.01557
Se8 -0.04598 0.05693 0.08041
Hf1 -0.02624 0.01846 -0.06618
Hf2 0.00642 -0.03817 -0.03044
Hf3 0.03033 -0.08844 -0.03657

strain yz -2%
b1 4×4×3 -0.19338297 177.24937824 177.05599527
b2 4×4×3 -0.67772920 173.45509984 172.77737064
b3 4×4×3 -0.98870695 177.06383773 176.07513077
stress 0.0351 -0.1702 0.0074 -0.7069 0.0392 0.0673
S1 0.05835 -0.01321 -0.09759
S2 0.02756 0.01860 0.00068
S3 0.00248 0.15159 0.10264
S4 -0.01540 0.00389 0.03102
S5 -0.02008 0.03624 -0.17156
S6 0.06252 -0.12936 0.00344
S7 0.09307 -0.19763 -0.03614
S8 -0.01203 0.03940 0.13130
S9 -0.00242 -0.02614 0.00955
S10 0.02379 0.05650 -0.08069
S11 -0.00969 0.02580 0.03895
S12 -0.02180 0.06039 -0.12980
S13 -0.05896 -0.20059 -0.07742
S14 -0.00376 0.18614 0.07865
S15 -0.01233 -0.03184 -0.03884
S16 -0.01780 0.06770 0.02537
S17 -0.07966 -0.16751 -0.10987
S18 0.03632 -0.05494 -0.04772
S19 -0.00081 -0.02285 -0.06563
S20 -0.03544 0.04059 -0.05774
S21 0.02799 0.11324 0.16116
S22 -0.11619 -0.01762 0.09113
S23 0.02511 -0.12587 0.09701
S24 -0.05627 0.08693 0.10104
Ca1 0.00487 0.00481 -0.01734
Ca2 0.00740 0.00130 0.07231
Se1 0.04669 0.06232 -0.04385
Se2 -0.00341 -0.11036 -0.21565
Se3 -0.00019 0.01210 -0.02610
Se4 0.03518 0.15777 0.07054
Se5 -0.02690 -0.07698 0.08753
Se6 0.01777 -0.06158 0.07052
Se7 -0.02246 0.06162 -0.01031
Se8 0.05028 -0.06026 -0.08443
Hf1 0.02887 -0.01526 0.06703
Hf2 -0.00476 0.03938 0.02986
Hf3 -0.02789 0.08569 0.04096

strain xz +2%
b1 4×4×3 -0.19509577 177.24937824 177.05428248
b2 4×4×3 -0.67450818 173.45509984 172.78059167
b3 4×4×3 -0.98444554 177.06383773 176.07939219
stress -0.2518 -0.0671 -0.0651 -0.0382 0.7818 -0.0424
S1 -0.04725 -0.05138 0.17888
S2 -0.09208 -0.03688 -0.12046
S3 -0.00692 -0.00044 0.05336
S4 -0.00933 0.00852 0.06948
S5 -0.06695 0.01281 -0.16893
S6 0.15899 -0.07432 0.06174
S7 0.10327 -0.07942 0.04433
S8 -0.02822 0.00523 0.07127
S9 0.03878 -0.02337 -0.09596
S10 -0.21469 -0.03710 0.16838
S11 0.04754 0.00708 -0.01028
S12 0.17893 0.03550 -0.22749
S13 0.12669 0.01907 -0.07528
S14 -0.13931 -0.02156 0.13674
S15 0.03555 0.02151 0.03935
S16 -0.06447 0.01944 -0.05453
S17 0.13569 0.07892 0.01725
S18 -0.02649 0.00012 -0.04165
S19 -0.14458 0.00850 0.17681
S20 -0.04432 0.03907 -0.14709
S21 0.13577 -0.01075 -0.15800
S22 0.09197 0.14648 0.01639
S23 0.05834 -0.03654 0.07868
S24 0.11137 0.05999 -0.09913
Ca1 -0.00640 -0.00440 -0.02905
Ca2 -0.01451 -0.00476 -0.04042
Se1 -0.05418 -0.04896 0.14994
Se2 -0.07203 0.02839 -0.11790
Se3 -0.12472 -0.03198 0.12407
Se4 -0.07017 -0.03065 -0.10851
Se5 0.08563 0.02839 -0.05113
Se6 0.11999 -0.04093 0.04857
Se7 -0.06467 0.02936 0.08761
Se8 -0.00016 -0.07795 -0.00408
Hf1 -0.08987 0.00046 -0.07764
Hf2 -0.01534 0.01862 0.05194
Hf3 -0.03187 0.04397 0.05273

strain xz -2%
b1 4×4×3 -0.20049161 177.24937824 177.04888663
b2 4×4×3 -0.67726111 173.45509984 172.77783874
b3 4×4×3 -0.99348769 177.06383773 176.07035004
stress 0.2125 0.0542 0.0047 0.0448 -0.7737 0.0382
S1 0.03405 0.04154 -0.19352
S2 0.09046 0.03338 0.13245
S3 0.00642 -0.00118 -0.05353
S4 0.00966 -0.00926 -0.07637
S5 0.07377 -0.02218 0.18303
S6 -0.16488 0.08357 -0.08111
S7 -0.10803 0.08702 -0.04416
S8 0.02707 -0.00736 -0.06513
S9 -0.04349 0.02284 0.09583
S10 0.18963 0.03508 -0.15225
S11 -0.04702 -0.00822 0.01124
S12 -0.15716 -0.03645 0.22059
S13 -0.12410 -0.01446 0.06930
S14 0.12902 0.01523 -0.12949
S15 -0.03201 -0.02295 -0.04092
S16 0.06683 -0.01824 0.05709
S17 -0.13756 -0.08326 -0.02435
S18 0.02622 -0.00194 0.04532
S19 0.12140 -0.01053 -0.16376
S20 0.04558 -0.03438 0.14851
S21 -0.11802 0.01097 0.14332
S22 -0.09275 -0.13937 -0.01595
S23 -0.05796 0.04023 -0.08173
S24 -0.09354 -0.05936 0.08394
Ca1 0.00690 0.00453 0.03067
Ca2 0.01691 0.00649 0.04355
Se1 0.05184 0.04589 -0.14100
Se2 0.08127 -0.03709 0.12781
Se3 0.10969 0.03251 -0.11187
Se4 0.07572 0.03783 0.11521
Se5 -0.08666 -0.02707 0.04425
Se6 -0.12477 0.04854 -0.06305
Se7 0.06548 -0.03115 -0.08209
Se8 0.00138 0.07394 0.00369
Hf1 0.10569 0.00604 0.08151
Hf2 0.01753 -0.01567 -0.06225
Hf3 0.03544 -0.04548 -0.05480

strain xy +2%
b1 4×4×3 -0.19312572 177.24937824 177.05625252
b2 4×4×3 -0.68252291 173.45509984 172.77257694
b3 4×4×3 -0.98774338 177.06383773 176.07609435
stress 0.1101 -0.1257 -0.0290 -0.0659 -0.0365 0.8990
S1 0.23227 0.15647 -0.04075
S2 -0.20977 -0.14862 -0.00728
S3 -0.14035 0.01621 -0.01286
S4 -0.14081 0.07967 0.01842
S5 0.12565 -0.18091 0.04147
S6 0.00554 0.07224 -0.07051
S7 0.02885 0.04761 -0.09529
S8 -0.26700 0.18100 -0.00165
S9 0.00182 -0.09522 -0.01722
S10 0.06148 0.05663 -0.02044
S11 0.01170 0.03419 0.00789
S12 0.09072 -0.13873 0.00503
S13 -0.00737 0.03917 0.05726
S14 0.01130 0.15990 0.00715
S15 0.14824 0.12751 0.01971
S16 -0.17565 -0.12661 0.01895
S17 -0.09884 -0.07462 0.10519
S18 0.04807 -0.07752 -0.04540
S19 0.01033 0.03530 0.00031
S20 0.13719 -0.28339 0.03467
S21 -0.03524 -0.04172 -0.00778
S22 -0.27143 -0.01827 0.14494
S23 0.01400 -0.02667 -0.01481
S24 -0.10840 0.01229 0.06966
Ca1 -0.02161 0.00576 -0.00667
Ca2 0.04297 -0.03565 -0.00773
Se1 -0.05901 0.13346 -0.04212
Se2 0.08587 -0.05400 0.03675
Se3 0.08830 -0.05468 -0.04001
Se4 0.02488 -0.18751 -0.04772
Se5 0.08881 0.10297 0.03223
Se6 -0.13581 -0.06244 -0.05824
Se7 0.12897 0.18542 0.00615
Se8 0.18820 0.03713 -0.08007
Hf1 -0.03405 0.00436 -0.02485
Hf2 0.13383 0.01166 0.01433
Hf3 -0.00365 0.10761 0.02129

strain xy -2%
b1 4×4×3 -0.20224454 177.24937824 177.04713370
b2 4×4×3 -0.66926571 173.45509984 172.78583413
b3 4×4×3 -0.98998101 177.06383773 176.07385672
stress -0.1798 0.0591 0.0102 0.0671 0.0443 -0.9024
S1 -0.24525 -0.16807 0.04563
S2 0.23050 0.15741 0.00679
S3 0.12668 -0.00777 0.01239
S4 0.14242 -0.07783 -0.01904
S5 -0.11295 0.17100 -0.04385
S6 -0.00705 -0.07553 0.06809
S7 -0.03471 -0.04542 0.09087
S8 0.25268 -0.15487 0.00044
S9 0.00599 0.10953 0.01574
S10 -0.06161 -0.06021 0.02353
S11 -0.00428 -0.03117 -0.00698
S12 -0.08843 0.13636 -0.00803
S13 0.01071 -0.03533 -0.06362
S14 -0.01650 -0.16335 -0.00056
S15 -0.16222 -0.13943 -0.01763
S16 0.18626 0.14830 -0.02239
S17 0.10726 0.08138 -0.11313
S18 -0.05007 0.07494 0.04708
S19 -0.00844 -0.03434 0.00043
S20 -0.11479 0.26500 -0.03465
S21 0.03089 0.03758 0.00870
S22 0.27827 0.04128 -0.14541
S23 -0.01135 0.02299 0.01329
S24 0.10727 -0.01066 -0.06865
Ca1 0.02557 -0.00206 0.00344
Ca2 -0.04722 0.02653 0.00716
Se1 0.05040 -0.12045 0.04268
Se2 -0.08162 0.05035 -0.03608
Se3 -0.08763 0.05141 0.04041
Se4 -0.01462 0.18032 0.05318
Se5 -0.10319 -0.10995 -0.03578
Se6 0.15237 0.06966 0.05266
Se7 -0.15046 -0.19171 -0.00376
Se8 -0.19791 -0.05497 0.07854
Hf1 0.02243 -0.01255 0.02815
Hf2 -0.12517 -0.02034 -0.01004
Hf3 -0.00425 -0.10804 -0.00962
```

A change of one cycle is a polarisation of one electron's charge times that vector over the volume. For the strain zz the phases change by 0.00134, 0.01311, -0.00019 over 2%. Multiplying by the unstrained vectors, dividing by 929.10 Å³ and by the strain, and taking 1 e/Å² as 16.022 C/m² gives 0.036, 0.094, -0.002 C/m² along x, y and z. Here and below a 3×6 matrix has the polarisation along x, y and z as rows and the strains xx, yy, zz, yz, xz and xy as columns. With the atoms held, and averaged over the symmetry, the piezoelectric tensor e in C/m² is:

```
 0.011  -0.024   0.036  -0.027   0.022   0.019
-0.012  -0.080   0.094   0.013   0.022  -0.045
 0.005  -0.009  -0.002  -0.001   0.053   0.013
```

Real atoms don't stay put. The strain's forces on them, Λ, shift them by Φ⁻¹Λ, where Φ is the force constants, and the Born charges turn those shifts into a polarisation. The shifts, in Å for a strain of 1, are the following for one atom of each site, along x, y and z:

| Site | xx | yy | zz | yz | xz | xy |
| --- | --- | --- | --- | --- | --- | --- |
| S1 | 1.70 -0.62 1.26 | -0.32 0.51 1.49 | 0.01 0.36 3.39 | -0.09 2.62 0.70 | 1.23 1.05 0.90 | -0.36 -0.44 -0.11 |
| S2 | -2.57 1.47 0.57 | -1.10 0.20 -0.23 | 0.18 1.85 -2.99 | -2.07 -0.89 0.62 | -1.50 -1.13 -0.98 | 1.22 -1.54 -0.17 |
| S3 | 1.41 -0.74 -0.57 | -0.05 -1.97 -0.87 | 0.89 0.48 -2.21 | -0.25 -1.80 -0.33 | -1.50 -0.27 0.50 | -0.25 0.78 0.04 |
| S4 | 1.25 0.16 0.47 | 0.43 -2.30 -0.07 | 0.88 -0.29 2.12 | 0.84 1.20 -0.69 | 0.84 0.31 0.66 | -2.69 -0.02 0.92 |
| S5 | -1.40 -0.13 1.06 | -0.27 1.32 0.11 | 0.28 -0.56 -0.19 | -0.03 -0.19 0.57 | 0.06 0.04 -0.72 | 0.73 -0.90 -0.30 |
| S6 | 0.83 0.30 0.59 | 0.53 1.80 0.04 | -0.17 -0.20 1.91 | 0.14 1.09 0.29 | 1.20 0.21 -0.39 | 0.41 -0.09 -0.18 |
| S7 | 1.75 -0.66 -0.74 | 0.03 -0.76 0.89 | 0.12 -0.38 1.99 | 0.23 0.99 -0.06 | 0.26 0.22 0.79 | -0.99 0.23 -0.07 |
| S8 | 0.19 0.30 0.22 | -1.09 -1.75 0.06 | 1.44 0.01 -2.34 | 0.10 -1.77 -0.62 | -1.89 -0.17 0.14 | -0.66 -0.07 0.09 |
| S9 | -0.82 0.05 0.18 | 0.56 -1.92 0.60 | 0.83 -0.61 2.27 | 0.84 1.07 -0.07 | 0.90 0.34 -0.60 | -2.55 -0.51 -1.01 |
| S10 | 1.56 0.26 -0.05 | -0.64 3.12 -0.62 | -0.27 1.93 -2.36 | 0.44 -2.59 1.39 | -1.07 -0.93 0.84 | 1.41 -0.13 -1.04 |
| S11 | -0.96 0.94 1.83 | 0.57 0.30 -0.13 | 0.25 -0.79 0.65 | 0.32 0.54 -0.23 | 1.43 -0.11 -0.50 | -0.57 -0.46 -0.10 |
| S12 | 0.30 1.41 0.84 | -0.03 3.01 0.40 | 0.31 1.33 -0.32 | 0.08 -1.59 0.68 | -1.14 -0.74 -0.97 | 1.62 -1.18 -0.66 |
| S13 | 2.98 -0.64 -1.67 | 0.50 0.08 -1.60 | 1.26 0.18 -0.61 | -0.06 -1.29 0.09 | -1.38 -0.28 0.72 | 0.98 0.77 0.32 |
| S14 | 1.87 0.26 -3.81 | 0.82 0.54 -1.71 | 1.78 0.06 -1.23 | -0.39 -2.74 -0.44 | -2.41 0.20 1.38 | 1.51 1.95 0.88 |
| S15 | 1.41 0.95 -0.16 | 1.19 0.47 -0.87 | 0.74 -0.53 0.87 | 0.03 -0.40 -0.04 | -0.42 -0.08 0.07 | 0.96 0.59 0.17 |
| S16 | 0.01 -0.42 0.90 | 0.10 -0.24 0.61 | 0.96 -0.79 -1.15 | 0.41 -0.54 -0.06 | -0.31 0.05 -0.44 | -1.18 -0.32 -0.02 |
| S17 | -3.13 -0.08 -0.75 | -2.08 -0.19 -1.48 | -2.50 -0.17 -0.04 | 0.13 2.32 0.33 | 2.54 0.31 0.14 | -1.23 0.61 -0.15 |
| S18 | -0.97 -0.69 -3.08 | 1.90 2.27 0.11 | 1.88 0.20 -1.00 | -0.07 -2.12 -0.33 | -2.60 0.02 1.21 | 1.19 1.28 1.23 |
| S19 | 0.36 -0.73 -3.31 | 0.38 -0.56 0.66 | 0.89 -0.11 1.28 | 0.35 -0.51 -0.36 | -1.06 0.19 1.38 | -0.93 -0.02 2.00 |
| S20 | -1.41 -0.06 0.89 | -0.07 0.74 0.31 | 1.03 -0.38 -2.22 | -0.23 -2.12 0.32 | -1.58 0.14 -0.68 | 0.17 -0.69 -0.03 |
| S21 | -2.52 1.42 1.10 | 0.16 -1.18 1.03 | -1.64 -1.33 -1.24 | -0.54 1.37 -0.83 | 1.89 -0.57 -1.73 | 0.74 -0.74 -0.78 |
| S22 | 0.11 -1.06 0.46 | -0.43 -1.28 0.33 | -0.79 0.90 2.91 | 0.61 1.98 0.07 | 1.71 0.80 0.10 | -2.06 0.36 0.29 |
| S23 | 1.18 0.71 0.36 | 1.00 2.18 -0.11 | 2.10 0.36 0.29 | -0.42 -1.35 0.26 | -1.46 -0.53 -0.17 | 2.01 0.15 -0.40 |
| S24 | -0.56 -0.77 -1.95 | 0.00 -2.19 -0.24 | 0.28 -0.41 1.46 | 0.46 0.35 -0.33 | -0.13 0.17 1.08 | -2.52 0.07 0.36 |
| Ca1 | -1.26 -1.86 0.98 | 0.41 0.04 -0.01 | 1.00 -0.59 -1.26 | 0.19 -0.29 -0.11 | -0.04 0.02 -0.36 | -0.51 -0.26 -0.06 |
| Ca2 | 0.06 0.05 0.25 | 0.15 -0.30 -0.18 | 0.07 -0.98 0.41 | -0.23 -0.33 -0.29 | 0.00 0.06 -0.25 | 0.53 -0.32 -0.66 |
| Se1 | 1.30 -0.19 -0.26 | 0.93 -3.12 0.81 | -0.88 -0.54 0.26 | -0.09 1.23 -0.50 | 0.39 0.33 0.62 | -0.19 0.98 0.01 |
| Se2 | -2.28 0.27 2.08 | -1.67 -0.21 1.24 | -3.49 -0.52 -0.28 | -0.30 1.73 0.22 | 1.71 -0.12 -2.06 | 1.03 -1.13 -0.38 |
| Se3 | -1.18 1.06 0.79 | -1.00 2.20 -0.06 | -0.11 -0.84 -0.24 | -0.26 0.58 -0.11 | 1.49 -0.11 -0.49 | 1.29 -0.50 -0.29 |
| Se4 | -1.76 -1.04 -1.01 | 0.26 -1.71 -2.02 | -0.61 -0.83 -2.37 | 0.06 1.09 0.13 | 0.26 0.34 0.36 | -0.51 -0.30 -0.15 |
| Se5 | 1.72 -0.03 0.02 | -0.57 0.43 1.11 | -3.53 0.59 1.98 | 0.52 2.14 -0.60 | 1.90 0.55 0.43 | 0.36 0.94 0.25 |
| Se6 | -0.35 -0.26 1.18 | -0.50 -0.65 1.06 | -3.26 0.20 1.67 | 0.05 2.51 -0.61 | 1.93 0.41 -0.72 | 0.00 -0.50 0.05 |
| Se7 | 0.15 -0.17 -0.71 | -0.87 0.79 -1.33 | 0.07 2.09 -3.19 | -0.97 -3.07 0.15 | -1.52 -1.01 0.85 | 1.22 0.35 -0.05 |
| Se8 | -0.28 -0.50 0.87 | -0.43 0.43 0.36 | -2.20 0.67 1.86 | -0.05 2.13 0.52 | 1.35 0.30 -0.71 | 0.21 0.91 0.10 |
| Hf1 | 0.61 0.18 0.85 | 0.66 -0.15 0.93 | 0.53 -0.33 1.26 | 0.54 1.15 0.12 | 1.11 0.30 -0.10 | -1.23 -0.11 -0.03 |
| Hf2 | 0.43 0.35 -0.20 | 0.15 -0.16 -0.81 | 0.98 0.47 -1.25 | -0.34 -1.90 0.10 | -1.71 -0.37 -0.09 | 0.70 0.29 0.03 |
| Hf3 | 0.29 0.49 0.51 | 0.43 0.23 0.20 | 0.68 -0.50 -0.07 | 0.05 -0.60 0.06 | -0.47 0.05 -0.19 | 0.16 -0.03 -0.09 |

They add this to e, in C/m²:

```
-0.069   0.011  -0.014  -0.007  -0.052   0.049
-0.028   0.061  -0.047  -0.059  -0.018   0.046
-0.066   0.055  -0.071   0.022  -0.051  -0.028
```

So the whole tensor is:

```
-0.058  -0.013   0.022  -0.033  -0.030   0.068
-0.041  -0.019   0.047  -0.046   0.004   0.001
-0.061   0.046  -0.073   0.021   0.003  -0.014
```

Its largest entry has a size of 0.07 ± 0.01 C/m². None of the tests changes it in these digits.

The same shifts lower the elastic constants by ΛᵀΦ⁻¹Λ/V, from a mean of 122.4 GPa for C₁₁, C₂₂ and C₃₃ with the atoms held to 31.4. At zero field, in GPa, they are:

```
28.8   8.5  10.6  -1.2   0.3   1.5
 8.5  32.1   8.5   0.9   0.9   0.3
10.6   8.5  33.4  -2.2  -2.3  -2.4
-1.2   0.9  -2.2   9.3  -1.9  -0.2
 0.3   0.9  -2.3  -1.9   8.8  -2.1
 1.5   0.3  -2.4  -0.2  -2.1   8.9
```

The response to a stress is d = e C⁻¹, in pC/N:

```
-3.32   0.04   1.93  -3.80  -1.73   8.29
-2.31  -0.41   2.05  -4.61   0.37   1.13
-1.84   2.56  -2.40   1.03  -0.77  -2.20
```

Over all directions, the largest longitudinal coefficient, the charge on two faces for a force across them, is 4.5 ± 0.1 pC/N, along (-0.94, 0.31, -0.13). Worked out again, it changes by 0.03 with every frequency raised by 0.03%, as the tests moved the first frozen mode, with its noise added in quadrature. The strained cells' mesh, cutoff and step weren't tested, and aren't in these error bars. In Kelvin's form, which doubles the shear constants, the lowest eigenvalue of the elastic constants is 9.7 GPa.

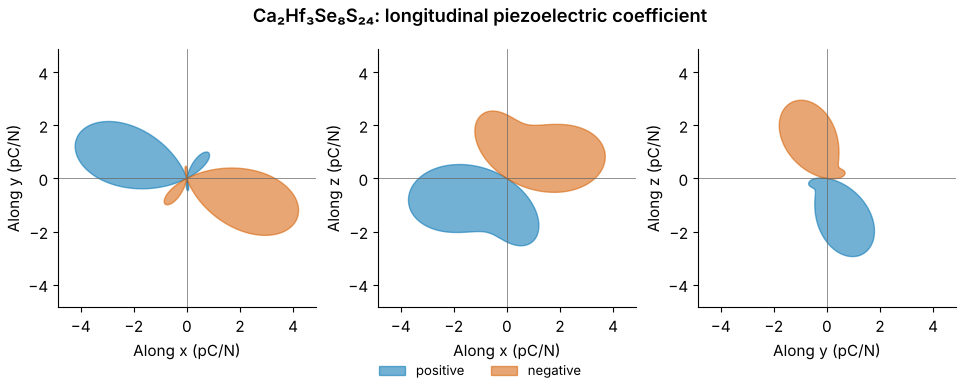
The longitudinal piezoelectric coefficient of polymorph S2 of Ca2Hf3Se8S24 in the three Cartesian planes. The distance from the centre is its size along that direction, and the colour its sign. A plane that looks empty has almost none.

## Polarisation

The point group 1 is polar. A polarisation has a meaning only against a non-polar reference, and no centrosymmetric arrangement was found in this cell, so none is given.

## Second harmonics

Third-order perturbation theory in r²SCAN gives the electrons' static second-order susceptibility, half of which is the second-harmonic tensor. In pm/V, with the harmonic's polarisation as rows and the pump's pairs xx, yy, zz, yz, xz and xy as columns, it returned the susceptibility:

```
  7.0132   16.2925  -10.2792   -2.0756   -4.1794  -17.1225
-17.1225  -15.0905   -1.9941    5.1864   -2.0756   16.2925
 -4.1794    5.1864   44.2232   -1.9941  -10.2792   -2.0756
```

Halved and averaged over the symmetry, that is:

```
 3.507   8.146  -5.140  -1.038  -2.090  -8.561
-8.561  -7.545  -0.997   2.593  -1.038   8.146
-2.090   2.593  22.112  -0.997  -5.140  -1.038
```

The largest static second-harmonic coefficient is d₃₃ = 22.11 ± 0.09 pm/V, and the root mean square for a powder is 13.5. That error bar is the program's own estimate, and leaves out the cutoff and the relaxation's tolerance, which can matter more. These are the limits at long wavelength. The indices' dispersion, which decides whether the phases can be matched, isn't included.

The error bars are numerical, and rounded up. They leave out the functional's own error, which is usually the larger, and all effects of temperature.

These are this log's own runs. The modes and the unstrained crystal's tensors are from those of the earlier logs, whose wall times name their builds.

```
Our DFT code, r²SCAN+rVV10, the stress and forces of a strained cell: 37 atoms (P1 at rest), 4×4×3 k-points, 500 eV, 27 s (median of 12 runs) on one NVIDIA H100 GPU
```

## Limits

All values are at 0 K, for a single domain.
